# Inelastic neutron scattering: Si3Sn2Se9O, polymorph F2

The nominal charges in Si3Sn2Se9O are Si +4, Sn +4, Se -2 and O -2.

The phonons here are calculated in the learned interatomic potential that was used for the structure search.

A neutron that creates a phonon loses that phonon's energy, so the scattering at each momentum transfer Q maps the spectrum. For one mode of angular frequency ω and eigenvector e, the strength is |Σ b·exp(−Q·U·Q/2)·(Q·e)/√m|²·(n + 1)·ħ/(2ω). Σ runs over the primitive cell's N atoms, b is the natural element's coherent scattering length in pymatgen's table, U the atom's mean square displacement, m its mass and n the mode's occupation. The dynamical matrix is taken at Q with the atoms' positions in its phases, so e already holds the phase factor through which the atoms interfere. S(Q, E) is the sum of the strengths in an energy bin, averaged over the directions of Q, and divided by N and by the bin's width. Modes under 0.1 THz are left out.

Polymorph F2's values are those of ordering F2-1 (C2, 60 atoms) alone. It stands for 100% of the weight at 300 K, which is its own and that of any other orderings that weren't calculated and are assigned to it. It is periodic, so disorder among the sites isn't included.

## Polymorph F2

The phonons are the learned potential's, from a supercell of 1560 atoms. In each of 40 shells of Q, 0.25 1/Å thick, 100 vectors were drawn at random. The table gives S(Q, E) in thousandths of fm² per meV and atom, averaged over ranges of Q in 1/Å. Empty rows are skipped. Below the optical modes the scattering comes from few of the vectors, and is the least sure. Warming fills the low modes, but its thermal factor also weakens every one-phonon line, so the warm spectrum can lie under the cold one at high energies.

| Energy (meV) | 20 K, Q 0 to 2 | 20 K, Q 2 to 4 | 20 K, Q 4 to 6 | 20 K, Q 6 to 8 | 20 K, Q 8 to 10 | 300 K, Q 2 to 10 |
| --- | --- | --- | --- | --- | --- | --- |
| 0.0 to 2.6 | 0.9 | 23.8 | 60.3 | 67.9 | 135.2 | 378.8 |
| 2.6 to 5.2 | 7.3 | 77.1 | 164.4 | 298.6 | 471.3 | 738.6 |
| 5.2 to 7.8 | 11.3 | 97.5 | 242.1 | 432.3 | 665.2 | 728.5 |
| 7.8 to 10.3 | 8.9 | 78.5 | 191.0 | 346.9 | 527.6 | 446.5 |
| 10.3 to 12.9 | 4.2 | 37.3 | 95.8 | 170.2 | 261.0 | 184.7 |
| 12.9 to 15.5 | 2.6 | 29.7 | 70.5 | 133.6 | 217.8 | 134.9 |
| 15.5 to 18.1 | 1.0 | 12.1 | 28.0 | 55.0 | 84.6 | 49.3 |
| 18.1 to 20.7 | 1.0 | 12.3 | 30.9 | 57.7 | 89.8 | 47.7 |
| 20.7 to 23.3 | 0.7 | 6.3 | 16.0 | 28.7 | 46.0 | 22.0 |
| 23.3 to 25.8 | 1.2 | 9.1 | 24.6 | 46.0 | 69.8 | 31.0 |
| 25.8 to 28.4 | 1.8 | 10.8 | 29.1 | 54.1 | 81.6 | 34.7 |
| 28.4 to 31.0 | 2.5 | 12.1 | 33.0 | 61.6 | 97.3 | 38.3 |
| 31.0 to 33.6 | 2.8 | 11.3 | 33.7 | 62.0 | 93.5 | 36.3 |
| 33.6 to 36.2 | 0.2 | 1.4 | 3.7 | 7.5 | 10.4 | 3.9 |
| 38.8 to 41.3 | 0.3 | 1.4 | 4.3 | 7.5 | 10.5 | 3.8 |
| 41.3 to 43.9 | 0.3 | 1.4 | 4.1 | 6.4 | 9.8 | 3.6 |
| 43.9 to 46.5 | 0.5 | 2.2 | 7.0 | 10.9 | 18.4 | 6.4 |
| 46.5 to 49.1 | 0.3 | 1.3 | 4.1 | 7.3 | 9.9 | 3.9 |
| 49.1 to 51.7 | 0.7 | 3.0 | 9.4 | 15.8 | 23.7 | 8.4 |
| 51.7 to 54.3 | 0.5 | 2.7 | 9.1 | 15.4 | 21.2 | 8.1 |
| 54.3 to 56.9 | 0.5 | 2.4 | 8.0 | 13.4 | 19.3 | 6.8 |
| 56.9 to 59.4 | 0.6 | 3.1 | 9.6 | 16.6 | 23.8 | 8.5 |
| 59.4 to 62.0 | 0.2 | 1.2 | 3.7 | 6.1 | 9.0 | 3.2 |
| 64.6 to 67.2 | 0.1 | 0.6 | 1.9 | 3.1 | 5.0 | 1.6 |
| 87.9 to 90.5 | 0.2 | 1.4 | 2.9 | 5.6 | 8.0 | 2.7 |
| 124.0 to 126.6 | 0.0 | 0.2 | 0.3 | 0.5 | 0.6 | 0.2 |
| 126.6 to 129.2 | 0.2 | 2.0 | 3.5 | 8.1 | 9.4 | 3.4 |
| 137.0 to 139.6 | 0.2 | 0.5 | 1.2 | 2.6 | 3.8 | 1.2 |

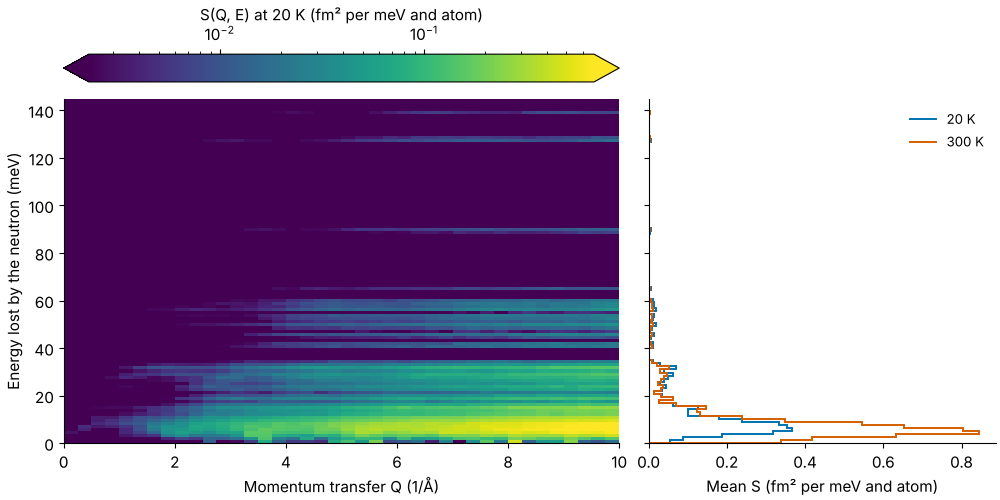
The coherent one-phonon scattering by a powder of F2 at 20 K (left, on a logarithmic scale), and its mean over Q from 2 to 10 1/Å at two temperatures (right). The speckle comes from sampling 100 vectors in each shell of Q.

These are the peaks of the mean spectrum at 20 K. A peak is a bin, 1.29 meV wide, that stands over three combined standard errors above the dip between it and any higher one. The search starts after the first bin that lies wholly above 0.1 THz, and at most the ten highest are listed.

| Energy (meV) | THz | S (fm² per meV and atom) | Standard error of S over ten batches of directions |
| --- | --- | --- | --- |
| 5.8 | 1.41 | 0.3657 | ±0.0027 |
| 14.9 | 3.59 | 0.1260 | ±0.0018 |
| 18.7 | 4.53 | 0.0621 | ±0.0007 |
| 23.9 | 5.78 | 0.0447 | ±0.0007 |
| 29.1 | 7.03 | 0.0621 | ±0.0007 |
| 31.7 | 7.65 | 0.0704 | ±0.0008 |
| 45.9 | 11.09 | 0.0139 | ±0.0002 |
| 49.7 | 12.03 | 0.0178 | ±0.0002 |
| 53.6 | 12.97 | 0.0130 | ±0.0001 |
| 56.2 | 13.59 | 0.0193 | ±0.0003 |

## Limits

The bars cover the sampling alone. Incoherent scattering, absorption, scattering by several phonons and the modes' widths are left out, as is which Q and E an instrument can reach. No separate long-range electric term is added to the phonons, so the splitting of longitudinal from transverse optical modes is missing at Γ and rough near it.
